# Photoelasticity: YbVPSe2NO13, polymorph F3

The nominal charges in YbVPSe2NO13 are Yb +3, V +5, P +5, Se +4, N +5 and O -2.

The state of this polymorph that was run is F3-1.

The modes are from r²SCAN+rVV10 with a Hubbard U of 3.94 eV on Yb, and the response to a field from HSE06, in our DFT code. The log of the vibrations tells of the spins and the U.

A strain changes the refractive indices. The photoelastic tensor p is the slope of the inverse of ε∞ against the strain.

The relaxed cell was strained in each of the six ways, in both senses, with the atoms held at their fractional places. The stress in GPa, positive in tension, and the forces in eV/Å are from r²SCAN+rVV10 with a Hubbard U of 3.94 eV on Yb on a mesh of 7×4×4 k-points. ε∞ is from HSE06 on a mesh of 3×2×2. Shears are engineering strains, and tensors are listed as xx, yy, zz, yz, xz and xy. Our DFT code returned:

```
strain xx +1%
stress 3.2566 0.8927 0.8534 -0.1194 -0.0346 0.1819
ε∞ 3.645312 3.095509 2.995592 -0.063832 0.012290 -0.092320
N1 -0.01873 0.09500 0.04215
N2 -0.00423 0.06372 0.06923
O1 -0.01240 -0.07738 0.06220
O2 0.52305 -0.12238 -0.13889
O3 0.42164 0.13335 -0.04872
O4 0.11500 0.03087 0.03250
O5 -0.00722 -0.00606 -0.01949
O6 -0.00279 0.02558 0.04342
O7 -0.25631 -0.11495 -0.00648
O8 0.00625 0.12986 0.03741
O9 -0.04241 -0.00543 -0.00503
O10 -0.06820 0.12940 -0.07806
O11 0.03575 0.00034 -0.02606
O12 -0.09173 -0.06796 0.08464
O13 -0.50123 -0.17816 0.05862
O14 -0.23714 -0.12642 -0.05847
O15 0.51351 -0.17232 -0.03892
O16 0.42091 0.07536 -0.02039
O17 -0.04398 -0.09151 -0.01718
O18 -0.40662 -0.14362 0.04020
O19 -0.02908 0.00228 0.01852
O20 0.08243 0.01863 0.10643
O21 -0.00137 0.11559 0.07802
O22 -0.03837 -0.02916 0.01347
O23 -0.00216 0.09989 -0.01187
O24 -0.04431 -0.05343 -0.06399
O25 -0.03258 0.07991 0.01629
O26 -0.51300 -0.05754 -0.14363
P1 -0.20229 -0.20925 0.27803
P2 -0.20282 -0.25836 0.18275
V1 0.00251 -0.03551 -0.01650
V2 -0.03577 0.00377 -0.04314
Se1 0.17423 0.25613 -0.01442
Se2 -0.00448 0.15169 -0.00389
Se3 0.20761 0.15241 -0.27250
Se4 0.33460 0.18992 -0.21671
Yb1 -0.01996 0.02118 0.01403
Yb2 -0.01832 -0.02545 0.06641

strain xx -1%
stress -3.5008 -0.9507 -0.9110 0.1342 0.0344 -0.2059
ε∞ 3.591807 3.104342 3.003725 -0.062859 0.026145 -0.095200
N1 0.02331 -0.11872 -0.05024
N2 0.00201 -0.08602 -0.08781
O1 0.01977 0.07854 -0.06085
O2 -0.56451 0.13269 0.15258
O3 -0.46095 -0.14650 0.05581
O4 -0.12610 -0.02774 -0.03229
O5 0.00704 0.00414 0.01951
O6 0.00103 -0.02839 -0.04589
O7 0.28605 0.12634 0.00113
O8 -0.00865 -0.12750 -0.03812
O9 0.04309 0.00974 0.00381
O10 0.06526 -0.13950 0.07779
O11 -0.03662 -0.00195 0.02665
O12 0.09369 0.06898 -0.08796
O13 0.53861 0.19370 -0.06363
O14 0.26033 0.14117 0.06163
O15 -0.55147 0.19048 0.04225
O16 -0.46606 -0.08254 0.02712
O17 0.04689 0.09778 0.01929
O18 0.43934 0.16088 -0.04706
O19 0.03181 -0.00010 -0.02059
O20 -0.08388 -0.01853 -0.10953
O21 0.00315 -0.11352 -0.07694
O22 0.03653 0.03468 -0.01296
O23 -0.00718 -0.10204 0.00630
O24 0.04512 0.05426 0.06460
O25 0.03169 -0.07993 -0.01614
O26 0.55325 0.06304 0.15807
P1 0.23949 0.22639 -0.29656
P2 0.24122 0.27166 -0.19537
V1 -0.00666 0.04548 0.02132
V2 0.04441 -0.01485 0.05033
Se1 -0.19316 -0.27594 0.01551
Se2 0.01255 -0.15847 0.00286
Se3 -0.23288 -0.16620 0.28774
Se4 -0.36553 -0.21123 0.23023
Yb1 0.02262 -0.02397 -0.01428
Yb2 0.01539 0.02369 -0.06831

strain yy +1%
stress 0.8914 3.0203 0.7273 0.2261 0.0264 -0.0417
ε∞ 3.619758 3.109712 2.992908 -0.064555 0.020931 -0.096019
N1 0.04920 -0.05863 -0.02120
N2 -0.06846 -0.04571 -0.02185
O1 0.03710 -0.10915 0.04860
O2 0.11331 -0.21930 -0.08279
O3 0.00700 0.05907 0.02765
O4 0.02010 0.20988 0.09165
O5 0.08457 -0.59365 0.04171
O6 -0.06556 -0.63986 0.05748
O7 -0.07610 -0.08743 0.01588
O8 0.00485 0.50205 0.13990
O9 0.02588 0.01563 0.00830
O10 -0.01337 0.14696 -0.01560
O11 0.00148 -0.01162 -0.02921
O12 -0.07801 -0.02523 0.09842
O13 -0.17922 -0.30016 -0.03215
O14 -0.07638 -0.05014 -0.02655
O15 0.16421 -0.20876 -0.11669
O16 0.02997 0.00135 0.04172
O17 0.02821 -0.13239 -0.00275
O18 -0.09152 -0.06869 0.01285
O19 -0.05783 -0.45710 -0.15270
O20 0.01741 0.02080 0.06629
O21 -0.01686 0.28838 0.23942
O22 -0.01666 0.05271 0.05786
O23 -0.07509 0.23507 -0.07438
O24 -0.02812 -0.11700 0.01967
O25 -0.11047 0.66261 0.11657
O26 -0.06502 -0.13170 -0.09317
P1 0.14723 0.50789 -0.06315
P2 0.12779 0.28202 0.27152
V1 -0.13341 0.49921 -0.06316
V2 0.17055 -0.59859 -0.08686
Se1 -0.02095 0.23951 0.00970
Se2 0.03375 0.36166 -0.09640
Se3 0.05821 -0.14831 -0.19598
Se4 0.06730 0.14935 -0.11436
Yb1 0.00687 -0.16253 -0.02454
Yb2 -0.02196 -0.06817 -0.05172

strain yy -1%
stress -0.9517 -3.2429 -0.7749 -0.2491 -0.0298 0.0569
ε∞ 3.616420 3.090219 3.006280 -0.062199 0.017717 -0.091501
N1 -0.05169 0.09746 0.03212
N2 0.07545 0.05873 0.03070
O1 -0.03978 0.11115 -0.05149
O2 -0.11488 0.22446 0.08557
O3 -0.00651 -0.05930 -0.03028
O4 -0.01721 -0.23576 -0.10281
O5 -0.09491 0.64426 -0.04703
O6 0.07120 0.70191 -0.06576
O7 0.07879 0.08915 -0.01686
O8 -0.00576 -0.54981 -0.15581
O9 -0.02608 -0.01243 -0.00977
O10 0.01270 -0.15071 0.01558
O11 -0.00129 0.01085 0.03044
O12 0.08378 0.00907 -0.10175
O13 0.18534 0.30943 0.03509
O14 0.07970 0.05099 0.02655
O15 -0.17056 0.21414 0.12136
O16 -0.03060 0.00385 -0.04380
O17 -0.03692 0.13795 -0.00304
O18 0.09254 0.07083 -0.01313
O19 0.06620 0.49581 0.16823
O20 -0.01473 -0.01649 -0.06304
O21 0.01827 -0.30448 -0.25619
O22 0.01208 -0.04499 -0.05839
O23 0.08394 -0.24611 0.07995
O24 0.03036 0.11937 -0.02198
O25 0.12262 -0.71406 -0.12831
O26 0.06226 0.13404 0.09593
P1 -0.15715 -0.57754 0.06865
P2 -0.14367 -0.31899 -0.29424
V1 0.14744 -0.53212 0.07344
V2 -0.18492 0.63720 0.10221
Se1 0.02809 -0.24956 -0.00966
Se2 -0.03926 -0.36854 0.10147
Se3 -0.06230 0.17290 0.20845
Se4 -0.06711 -0.15834 0.11799
Yb1 -0.00708 0.17380 0.02566
Yb2 0.02162 0.07188 0.05393

strain zz +1%
stress 0.8521 0.7289 2.6177 -0.0119 0.0313 0.0238
ε∞ 3.614736 3.088945 3.012399 -0.065559 0.024165 -0.094564
N1 -0.02470 0.01225 0.01232
N2 0.03502 -0.03155 -0.01862
O1 -0.04044 -0.07737 0.00458
O2 0.04113 -0.05336 -0.04066
O3 0.00457 0.02296 0.09342
O4 0.03068 0.00216 0.03773
O5 -0.01606 -0.03393 0.01288
O6 0.04337 0.01878 0.00293
O7 -0.00762 -0.00416 -0.09266
O8 -0.01497 0.02480 0.01945
O9 -0.05217 0.00027 0.51318
O10 -0.03950 0.09081 -0.10281
O11 0.07608 0.02773 -0.33750
O12 -0.10558 -0.10561 0.19785
O13 0.00242 -0.01446 0.01876
O14 0.00868 -0.02100 -0.16860
O15 0.02097 -0.07166 -0.03364
O16 -0.02481 -0.06403 0.10810
O17 -0.06196 -0.04711 -0.10786
O18 -0.01193 0.00481 -0.01882
O19 0.01819 -0.04175 -0.03065
O20 0.11163 0.03758 0.26232
O21 0.02321 0.15789 0.14170
O22 -0.02398 0.08037 0.35605
O23 0.04911 0.02039 0.00474
O24 -0.10755 -0.11041 -0.30956
O25 -0.01172 0.06870 0.04555
O26 -0.08016 -0.08813 -0.08806
P1 0.07430 -0.20441 -0.12088
P2 0.11498 0.03124 -0.46193
V1 0.05560 -0.07402 -0.00138
V2 0.02339 0.07320 -0.00418
Se1 -0.08858 -0.04186 0.53677
Se2 0.16651 0.23251 0.23817
Se3 0.00561 0.08124 -0.24437
Se4 -0.13261 0.06165 -0.31891
Yb1 -0.02746 0.09299 0.01783
Yb2 -0.03364 -0.05749 -0.12326

strain zz -1%
stress -0.9118 -0.7732 -2.8097 0.0191 -0.0240 -0.0284
ε∞ 3.621806 3.111042 2.987498 -0.061222 0.014386 -0.092903
N1 0.02620 -0.00985 -0.01192
N2 -0.03284 0.03293 0.01908
O1 0.03997 0.08086 -0.00559
O2 -0.04161 0.05340 0.04036
O3 0.00261 -0.02479 -0.10751
O4 -0.02838 -0.00495 -0.03992
O5 0.01578 0.03461 -0.01421
O6 -0.04600 -0.02271 -0.00285
O7 0.00265 0.00138 0.10542
O8 0.01439 -0.02513 -0.01958
O9 0.05719 0.00534 -0.56044
O10 0.04215 -0.09488 0.10639
O11 -0.08659 -0.03156 0.37403
O12 0.11138 0.11308 -0.20821
O13 -0.00355 0.01235 -0.01866
O14 -0.01205 0.02145 0.17978
O15 -0.02167 0.07287 0.03318
O16 0.02723 0.07261 -0.11647
O17 0.06575 0.04713 0.11231
O18 0.00927 -0.00580 0.01982
O19 -0.01746 0.04102 0.02713
O20 -0.12748 -0.03558 -0.28419
O21 -0.02410 -0.16231 -0.14231
O22 0.02836 -0.09123 -0.38775
O23 -0.04976 -0.02030 -0.00594
O24 0.12024 0.12526 0.33397
O25 0.01169 -0.06835 -0.04482
O26 0.07971 0.08964 0.08852
P1 -0.08058 0.22119 0.15213
P2 -0.12731 -0.03609 0.52800
V1 -0.05749 0.08181 0.00400
V2 -0.02494 -0.08488 0.00239
Se1 0.10188 0.05271 -0.58890
Se2 -0.18740 -0.24806 -0.26453
Se3 -0.00323 -0.08199 0.25115
Se4 0.14790 -0.06327 0.34439
Yb1 0.03256 -0.10426 -0.02794
Yb2 0.03549 0.05638 0.12969

strain yz +2%
stress -0.2821 0.4276 -0.0665 1.7423 0.0395 -0.0193
ε∞ 3.619257 3.097958 3.002882 -0.052420 0.013389 -0.092533
N1 -0.05549 -0.05039 -0.01132
N2 -0.01443 -0.07261 -0.07707
O1 -0.12533 0.11126 -0.18993
O2 0.12258 -0.18423 -0.09563
O3 -0.16180 0.01201 0.09332
O4 0.04007 0.15089 0.07269
O5 -0.01439 0.07311 -0.10070
O6 0.01728 0.09720 -0.06886
O7 0.09395 -0.00433 -0.05992
O8 -0.04255 0.29389 0.09568
O9 -0.00860 0.08804 0.03874
O10 0.26573 -0.10689 0.28056
O11 -0.04193 -0.05651 0.17215
O12 0.20860 0.32038 -0.26369
O13 -0.00816 -0.04401 -0.02585
O14 0.03297 -0.04388 -0.04139
O15 0.15423 -0.20072 -0.15561
O16 -0.04395 0.10451 -0.06409
O17 -0.02110 -0.04975 -0.09835
O18 0.04199 -0.02490 0.02962
O19 -0.09412 -0.38803 -0.19669
O20 0.04058 0.12243 0.08041
O21 0.02363 0.51482 0.33111
O22 -0.05494 0.08696 0.20105
O23 0.09786 -0.20140 0.15828
O24 -0.05274 -0.03499 -0.22646
O25 -0.04554 0.27941 0.15343
O26 -0.13791 -0.18527 -0.15337
P1 -0.00931 0.05989 -0.41815
P2 0.07530 0.64399 0.00445
V1 0.01301 -0.15004 -0.12744
V2 0.08379 -0.36287 0.07252
Se1 0.04424 0.06801 -0.12770
Se2 -0.23824 -0.22292 0.52943
Se3 0.06322 -0.45244 0.16241
Se4 -0.14984 -0.09805 0.07696
Yb1 -0.08745 -0.05276 0.04362
Yb2 -0.01121 -0.03978 -0.09420

strain yz -2%
stress 0.2251 -0.5222 -0.0043 -1.7465 -0.0457 0.0210
ε∞ 3.618047 3.102800 2.997477 -0.074291 0.025252 -0.095072
N1 0.05873 0.06381 0.01211
N2 0.01905 0.10592 0.09890
O1 0.11029 -0.10210 0.17237
O2 -0.12592 0.18789 0.09403
O3 0.16693 -0.01065 -0.09920
O4 -0.03720 -0.16839 -0.07710
O5 0.01688 -0.07704 0.10219
O6 -0.02472 -0.10307 0.06756
O7 -0.09436 0.00282 0.06109
O8 0.04614 -0.30550 -0.09408
O9 0.00559 -0.08588 -0.04162
O10 -0.25680 0.09746 -0.27527
O11 0.04419 0.05944 -0.17463
O12 -0.18489 -0.30232 0.23941
O13 0.00443 0.04030 0.02311
O14 -0.03315 0.04475 0.04136
O15 -0.15910 0.20984 0.15565
O16 0.05150 -0.09219 0.05420
O17 0.01742 0.05502 0.09252
O18 -0.04386 0.02142 -0.02554
O19 0.09910 0.41003 0.19893
O20 -0.03850 -0.12410 -0.07863
O21 -0.02809 -0.55747 -0.35870
O22 0.05551 -0.09220 -0.21597
O23 -0.08654 0.19108 -0.15011
O24 0.05751 0.04267 0.22784
O25 0.04445 -0.28776 -0.14956
O26 0.14179 0.19112 0.15674
P1 -0.00631 -0.04524 0.43326
P2 -0.09414 -0.67552 -0.02700
V1 -0.00872 0.16375 0.13011
V2 -0.09203 0.35511 -0.07140
Se1 -0.04033 -0.07223 0.12661
Se2 0.21131 0.19365 -0.51936
Se3 -0.05508 0.46132 -0.14351
Se4 0.14897 0.09410 -0.07319
Yb1 0.08641 0.06127 -0.02934
Yb2 0.02353 0.04893 0.11622

strain xz +2%
stress -0.1274 0.0316 0.0062 0.0490 1.9879 -0.2682
ε∞ 3.623186 3.103688 3.000089 -0.062833 0.036222 -0.097196
N1 0.12657 -0.04754 -0.04170
N2 0.22550 -0.03366 0.01100
O1 0.05618 -0.13284 0.03486
O2 -0.33906 0.15503 0.07111
O3 -0.13919 -0.13933 0.03794
O4 0.04122 0.00083 0.04119
O5 -0.01752 -0.03031 -0.02712
O6 0.05871 0.02787 0.04919
O7 0.06400 0.04750 0.04913
O8 0.09542 -0.03823 -0.02812
O9 0.09691 0.01548 -0.17237
O10 -0.17313 0.20771 -0.18012
O11 -0.08350 -0.03048 0.19464
O12 0.15326 0.16381 -0.23013
O13 0.10761 -0.04234 0.01105
O14 -0.10284 0.02989 0.00109
O15 -0.13073 0.20954 0.10921
O16 -0.05786 0.00979 0.04575
O17 -0.03086 -0.07366 -0.06409
O18 0.14138 0.07473 -0.03523
O19 -0.00857 -0.08424 -0.00735
O20 0.23695 0.01402 0.28562
O21 0.21372 0.03156 0.06242
O22 0.10212 -0.05933 -0.09728
O23 -0.00261 0.11178 -0.04381
O24 -0.12525 -0.05997 -0.22890
O25 0.04060 -0.06582 -0.03388
O26 -0.33868 -0.18086 -0.16843
P1 0.65535 -0.02288 0.24672
P2 0.42772 0.00833 0.35228
V1 -0.06230 0.09556 0.01565
V2 -0.20721 0.08317 0.07656
Se1 -0.03507 0.12128 -0.23936
Se2 0.01228 -0.15269 0.38669
Se3 -0.60174 0.08089 -0.05764
Se4 -0.49810 -0.14244 -0.26697
Yb1 0.01371 -0.10656 -0.04136
Yb2 0.08501 -0.04555 -0.11827

strain xz -2%
stress 0.0089 -0.0809 -0.1052 -0.0360 -2.0108 0.2702
ε∞ 3.614421 3.096665 3.000031 -0.063900 0.002494 -0.090394
N1 -0.11210 0.04180 0.03925
N2 -0.23559 0.01920 -0.02093
O1 -0.05151 0.14959 -0.03573
O2 0.32834 -0.14701 -0.07357
O3 0.13886 0.13087 -0.05395
O4 -0.04191 -0.00289 -0.04209
O5 0.01819 0.02865 0.02840
O6 -0.06381 -0.03418 -0.05382
O7 -0.06049 -0.04544 -0.03264
O8 -0.09521 0.03910 0.02979
O9 -0.09416 -0.00886 0.16980
O10 0.17565 -0.23492 0.18141
O11 0.08017 0.02622 -0.18848
O12 -0.14375 -0.15268 0.21993
O13 -0.11141 0.03979 -0.00773
O14 0.09648 -0.02507 0.00783
O15 0.12662 -0.20189 -0.10545
O16 0.05987 0.00069 -0.05431
O17 0.04344 0.08049 0.08467
O18 -0.13906 -0.07695 0.04287
O19 0.00798 0.08246 -0.00012
O20 -0.25622 -0.01484 -0.31748
O21 -0.21621 -0.03731 -0.06274
O22 -0.09770 0.06160 0.09353
O23 -0.01031 -0.11752 0.03367
O24 0.13132 0.06452 0.24208
O25 -0.04114 0.06325 0.03233
O26 0.35531 0.19442 0.17622
P1 -0.66030 0.04648 -0.26399
P2 -0.42711 -0.00113 -0.35200
V1 0.05217 -0.07395 -0.00886
V2 0.21117 -0.10479 -0.07953
Se1 0.03715 -0.12534 0.23297
Se2 -0.02433 0.13622 -0.38842
Se3 0.60308 -0.10361 0.07452
Se4 0.51168 0.13677 0.30424
Yb1 -0.01270 0.10954 0.03909
Yb2 -0.08249 0.05669 0.10922

strain xy +2%
stress 0.3249 -0.1512 0.0250 -0.0217 -0.2694 2.0950
ε∞ 3.618166 3.098545 3.001418 -0.066278 0.005598 -0.069894
N1 0.23816 0.06109 -0.04661
N2 0.16138 -0.14250 -0.04633
O1 -0.13231 0.05287 -0.09636
O2 -0.30619 0.33280 0.14910
O3 0.24180 0.11459 -0.06847
O4 0.02845 0.01582 -0.04622
O5 -0.08997 0.19027 -0.01480
O6 -0.11891 -0.15918 -0.00609
O7 -0.25947 -0.11038 0.03444
O8 0.37238 0.00718 -0.04249
O9 -0.02138 0.00651 -0.01746
O10 0.24495 -0.07999 0.19233
O11 0.03362 -0.00161 -0.02714
O12 -0.06888 -0.15584 0.16469
O13 -0.40799 -0.41964 -0.02863
O14 -0.17454 -0.11409 -0.05795
O15 -0.42042 0.39334 0.20348
O16 0.15213 0.06774 0.02171
O17 -0.11267 0.05446 -0.04958
O18 -0.34081 -0.22909 0.06842
O19 -0.12689 -0.16148 -0.09032
O20 0.00210 0.03404 0.00869
O21 0.31107 -0.00645 0.03789
O22 -0.07042 0.01982 -0.11400
O23 0.24433 -0.26861 0.13788
O24 -0.07729 -0.06671 -0.05603
O25 0.16240 -0.24309 -0.05583
O26 -0.13851 -0.19779 -0.16133
P1 -0.28353 0.33472 0.04559
P2 -0.38700 0.39963 0.00698
V1 -0.02264 -0.37137 0.03263
V2 -0.11434 0.30340 0.06562
Se1 0.47448 -0.03128 0.09859
Se2 0.35018 0.06337 -0.13089
Se3 0.30215 0.19490 0.10271
Se4 0.50679 0.16310 -0.05953
Yb1 -0.03862 0.02021 -0.09801
Yb2 -0.11361 -0.07074 -0.05670

strain xy -2%
stress -0.4497 0.0460 -0.0785 0.0186 0.2690 -2.0866
ε∞ 3.619373 3.102636 2.998510 -0.060735 0.032636 -0.117645
N1 -0.25569 -0.08968 0.03949
N2 -0.13276 0.11995 0.03020
O1 0.12425 -0.04440 0.08575
O2 0.28673 -0.30725 -0.13586
O3 -0.25723 -0.12483 0.07167
O4 -0.03985 -0.01842 0.04634
O5 0.09854 -0.19313 0.02138
O6 0.11739 0.15308 -0.00481
O7 0.28583 0.12586 -0.04332
O8 -0.37077 -0.02420 0.03420
O9 0.01975 -0.00271 0.01989
O10 -0.24497 0.06604 -0.18738
O11 -0.03491 0.00084 0.02793
O12 0.07659 0.15949 -0.17619
O13 0.44535 0.45632 0.03151
O14 0.20928 0.13335 0.05980
O15 0.38504 -0.36712 -0.18626
O16 -0.16984 -0.06809 -0.02531
O17 0.09819 -0.03398 0.04359
O18 0.37254 0.23712 -0.07271
O19 0.13318 0.16859 0.08815
O20 0.00261 -0.03490 -0.00371
O21 -0.31345 0.00107 -0.04919
O22 0.06257 -0.00992 0.11571
O23 -0.23050 0.24724 -0.12308
O24 0.07681 0.06855 0.05742
O25 -0.16575 0.23603 0.05369
O26 0.14474 0.21128 0.17556
P1 0.29363 -0.32639 -0.05861
P2 0.38794 -0.38819 -0.03098
V1 0.02252 0.37476 -0.02356
V2 0.11736 -0.31082 -0.05552
Se1 -0.48969 -0.00769 -0.09591
Se2 -0.34637 -0.08549 0.13720
Se3 -0.31638 -0.20211 -0.08200
Se4 -0.53758 -0.18209 0.07194
Yb1 0.03401 -0.01493 0.09566
Yb2 0.11090 0.07677 0.04730
```

For the strain xx, ε∞ xx has the slope (3.645312 − 3.591807)/0.02 = 2.6752. The slope of the inverse is −ε∞⁻¹ (slope) ε∞⁻¹. Here and for the indices, ε∞ is the unstrained one of the permittivity's run, from a mesh of 4×2×2, whose xx, yy, zz, yz, xz and xy are 3.6404, 3.1006, 3.0006, -0.0635, 0.0190, -0.0946. With the light's pairs xx, yy, zz, yz, xz and xy as rows and the strains as columns, and averaged over the symmetry, p with the atoms held is:

```
-0.203  -0.012   0.028  -0.003  -0.015  -0.004
 0.045  -0.100   0.117   0.010  -0.018   0.005
 0.045   0.075  -0.137  -0.018   0.001  -0.008
 0.009   0.012   0.022  -0.058  -0.006   0.017
 0.064  -0.014  -0.044   0.026  -0.077   0.060
-0.016   0.017   0.010  -0.005   0.013  -0.105
```

The strain's forces shift the atoms by the inverse of the force constants times those forces, and the Raman tensors turn the shifts into a further change of ε∞, 4π/V times their product. That adds:

```
 0.261   0.197   0.160  -0.008   0.001  -0.002
 0.187   0.437   0.148   0.029   0.035  -0.046
 0.176   0.206   0.241   0.033   0.008   0.009
 0.011   0.070  -0.007   0.072   0.036  -0.017
-0.028  -0.004   0.027  -0.026   0.020  -0.048
 0.007  -0.010   0.002   0.016  -0.009   0.079
```

So the whole tensor is:

```
 0.057   0.186   0.188  -0.011  -0.014  -0.006
 0.233   0.337   0.265   0.039   0.017  -0.041
 0.220   0.281   0.104   0.015   0.009   0.001
 0.020   0.082   0.014   0.013   0.030   0.000
 0.036  -0.019  -0.017   0.000  -0.057   0.013
-0.010   0.007   0.013   0.011   0.003  -0.026
```

The strain xx was repeated from a mesh of 5×3×2, which returned these values of ε∞ for its two senses:

```
3.674152 3.099161 2.997597 -0.064026 0.011474 -0.094191
3.620340 3.108008 3.005731 -0.063068 0.025462 -0.097118
```

Its largest entry is p₂₂ = 0.337. The tests of the frequencies move the ions' part by up to 0.0005, and an error of 3% in every Raman tensor, half of the largest change that the finer mesh made in a tensor's square, by up to 0.0127. That repeat moves its column by up to 0.0012. In quadrature, and rounded up, that is ±0.013. The cutoff and the size of the strains weren't tested.

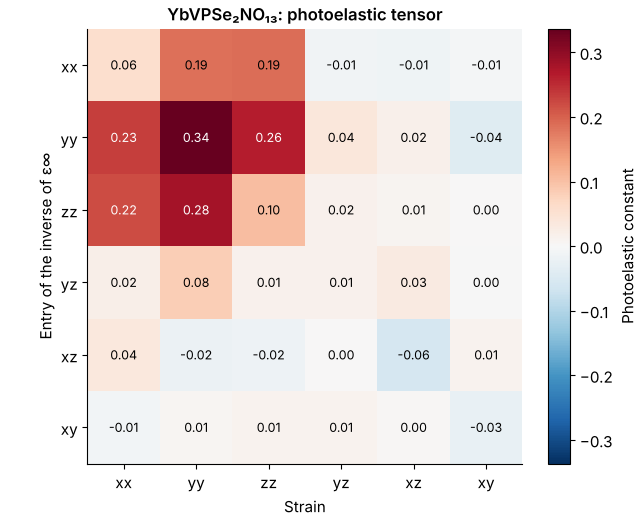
The photoelastic constants of polymorph F3 of YbVPSe2NO13, with the atoms free: the change of each entry of the inverse of ε∞ for each strain.

The same stresses and forces give the elastic constants in GPa, with the atoms free:

```
113.5   20.1   21.7    2.7   -3.5   -0.6
 20.1   44.0   30.9   -3.2   -8.2   -2.1
 21.7   30.9   86.1   -6.1   -7.0    5.0
  2.7   -3.2   -6.1   27.6   -1.1   -2.8
 -3.5   -8.2   -7.0   -1.1   23.5   -2.6
 -0.6   -2.1    5.0   -2.8   -2.6   18.0
```

Their inverse gives the strains for a pressure of 1 GPa as -0.4720, -1.9822, -0.4139, -0.3449, -0.9354, -0.3182%. Through p, ε∞ then changes by 0.06008, 0.08598 and 0.06376 along x, y and z, and over 2n that is 0.01574, 0.02441 and 0.01841 in the index for each GPa.

Sound bends light in proportion to n⁶p²/ρv³. The density ρ is 4097 kg/m³, and the speed v of a compression along each axis, taken as √(C/ρ) with that axis's own constant, is 5264, 3276 and 4584 m/s. With the light's polarisation as rows and the sound's direction as columns, the figures in 10⁻¹⁵ s³/kg are:

```
 0.26  11.55   4.32
 2.70  23.47   5.28
 2.20  14.81   0.74
```

That leaves out the coupling to shear waves along an axis of low symmetry.

The error bars are numerical, and rounded up. They leave out the functional's own error, which is usually the larger, and all effects of temperature.

```
Our DFT code, r²SCAN+rVV10+U with spin, the stress and forces of a strained cell: 38 atoms (P1 at rest), 7×4×4 k-points, 500 eV, 104 s (median of 12 runs) on one NVIDIA H100 GPU
Our DFT code, HSE06 with spin, ε∞ of a strained cell: 38 atoms (P1 at rest), 3×2×2 k-points, 500 eV, 9.7 min (median of 12 runs) on one NVIDIA H100 GPU
Our DFT code, HSE06 with spin, ε∞ of a strained cell, from a finer mesh: 38 atoms (P1 at rest), 5×3×2 k-points, 500 eV, 24.8 min (median of 2 runs) on one NVIDIA H100 GPU
```
